# The search for the structures of Al5N3P2O12

The nominal charges in Al5N3P2O12 are Al +3, N +5, P -3 and O -2. A search relaxed 43297 starts, in cells of up to 44 atoms, and found 4929 distinct states, numbered from the lowest. These energies come from a learned interatomic potential, not from DFT, and are for static structures at zero pressure. They are in meV per atom above the lowest state. A structure is given by its space group, its conventional cell in Å and degrees, and one atom of each site, with its Wyckoff position and fractional coordinates. Wave vectors and meshes refer to the primitive cell that was calculated, which isn't always the one printed. An atom's neighbours are those within 1.2 times the distance of its nearest, with each distance scaled by the two atoms' covalent radii, and any within the sum of those radii.

## The course of the search

Of the states, 2 lie within 5 meV/atom of the lowest, 4 within 10, 42 within 25, 353 within 50 and 1496 within 100. After the first search, 3 more lineages each began from starts of their own, and then all were merged. Before the merger the first search ended at +28.1 meV/atom, and the others at +9.4, +15.5 and +35.6. No start reached the lowest state directly: it came from changing or reordering another, so a lower state may well exist. Within 50 meV/atom of it, starts reached 353 states, 144 of them only once and 22 twice. By the Chao1 estimate about 448 more in that range were missed.

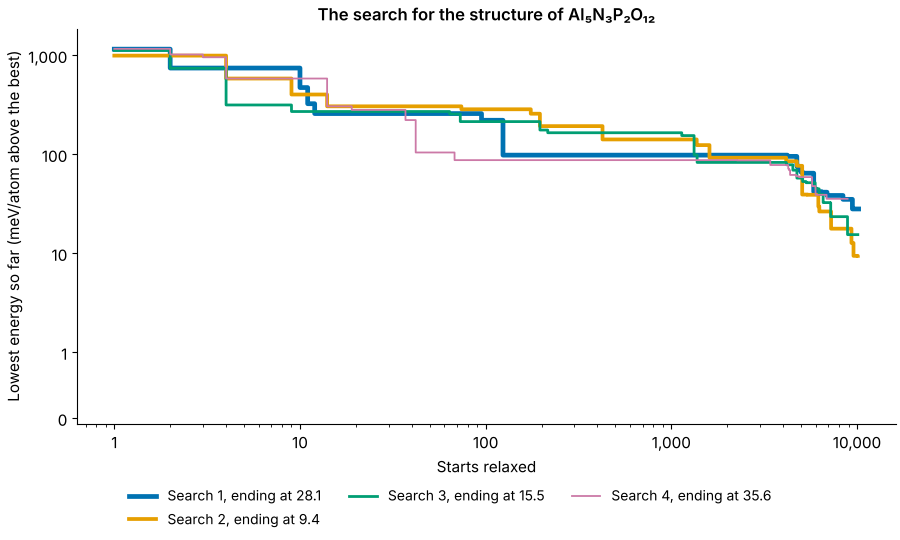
The lowest energy against the number of starts in 4 independent searches, which ended at 28.1, 9.4, 15.5 and 35.6 meV/atom above the lowest state. They were then merged, and 3,960 more starts, not shown, lowered it by 9.4 meV/atom. The energy axis is linear up to 1 meV/atom and logarithmic above.

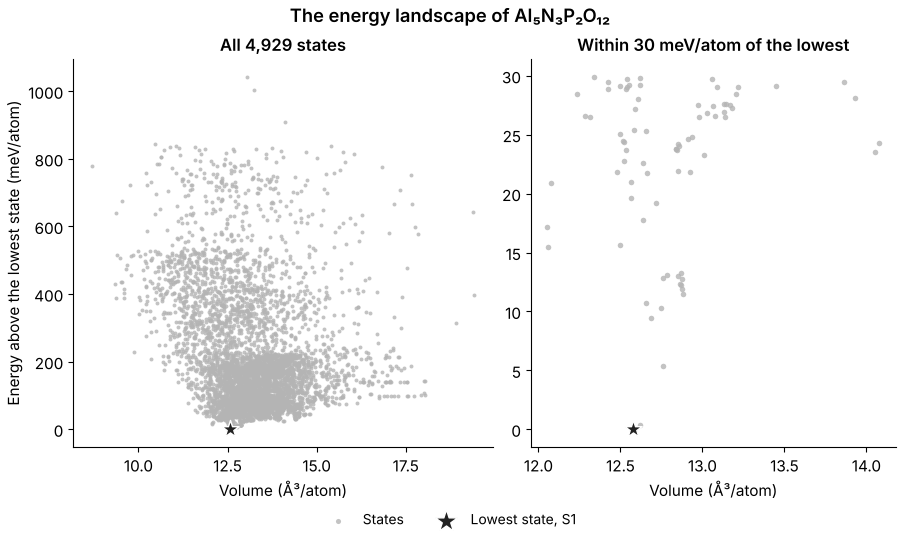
The energy and volume of the 4,929 states that the search relaxed fully, of which 78 lie within 30 meV/atom of the lowest. The lowest, S1, has space group P1 and 12.58 Å³/atom. Only the lower starts were followed to the end, so high states are under-counted.

## The low-lying structures

S1, with 44 atoms in the cell that was calculated:
P1; a 7.410, b 8.958, c 9.244, α 80.6, β 72.1, γ 71.9
Al 0.177 0.108 0.307
Al 0.710 0.270 0.034
Al 0.917 0.487 0.358
Al 0.426 0.172 0.968
Al 0.991 0.663 0.623
Al 0.618 0.913 0.136
Al 0.794 0.950 0.832
Al 0.908 0.596 0.002
Al 0.264 0.441 0.170
Al 0.576 0.957 0.650
P 0.100 0.332 0.799
P 0.761 0.068 0.326
P 0.213 0.898 0.610
P 0.561 0.575 0.240
N 0.836 0.305 0.551
N 0.467 0.513 0.724
N 0.262 0.780 0.010
N 0.165 0.900 0.018
N 0.565 0.562 0.758
N 0.792 0.226 0.650
O 0.402 0.862 0.659
O 0.130 0.314 0.301
O 0.672 0.507 0.361
O 0.706 0.508 0.086
O 0.628 0.085 0.488
O 0.739 0.927 0.268
O 0.894 0.302 0.875
O 0.019 0.539 0.808
O 0.374 0.052 0.145
O 0.376 0.523 0.269
O 0.535 0.052 0.811
O 0.703 0.219 0.227
O 0.796 0.831 0.683
O 0.233 0.020 0.475
O 0.028 0.561 0.150
O 0.792 0.796 0.983
O 0.701 0.082 0.988
O 0.194 0.289 0.938
O 0.975 0.041 0.322
O 0.459 0.346 0.027
O 0.194 0.746 0.569
O 0.038 0.966 0.743
O 0.956 0.576 0.490
O 0.513 0.752 0.228
Al has 4 or 5 O at 1.69–2.00 Å; P has 3 or 4 O at 1.51–1.77 Å; N–N contacts of 1.09–1.10 Å.
Volume 12.58 Å³/atom. Energy 0.0 meV/atom.
By those neighbours, the Al polyhedra share corners and edges with one another and form sheets; no two P share an anion. All the bonds between cations and anions together form isolated groups and a three-dimensional network.

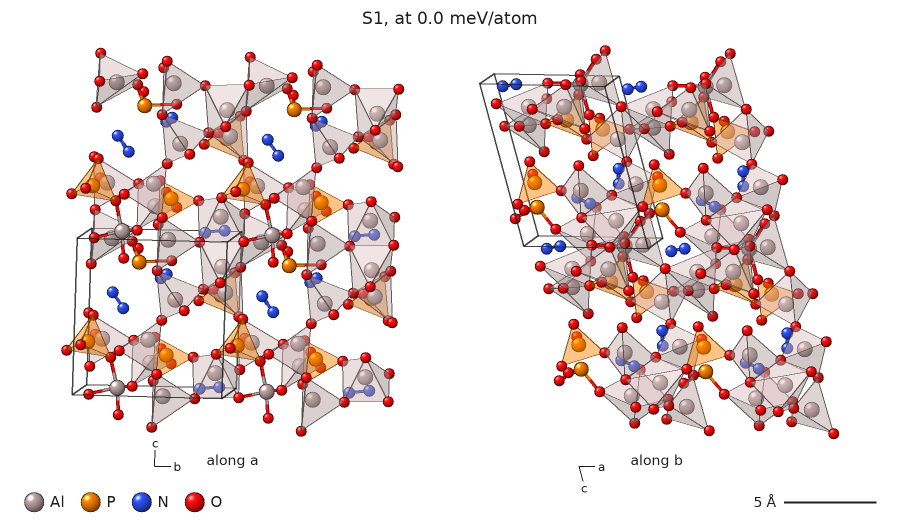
S1, at 0.0 meV/atom, seen along a (left) and along b (right), with its conventional cell outlined. Polyhedra are drawn round Al and P where four to nine neighbours enclose it.

S2, with 44 atoms in the cell that was calculated:
P1; a 7.376, b 9.034, c 9.275, α 80.4, β 71.7, γ 71.6
Al 0.173 0.113 0.303
Al 0.715 0.262 0.029
Al 0.918 0.495 0.351
Al 0.426 0.174 0.963
Al 0.987 0.664 0.620
Al 0.616 0.915 0.132
Al 0.790 0.949 0.826
Al 0.914 0.598 0.996
Al 0.268 0.441 0.169
Al 0.569 0.960 0.646
P 0.100 0.335 0.793
P 0.759 0.069 0.322
P 0.205 0.906 0.602
P 0.563 0.578 0.236
N 0.413 0.593 0.818
N 0.661 0.309 0.669
N 0.223 0.821 0.033
N 0.130 0.938 0.011
N 0.793 0.299 0.571
N 0.570 0.590 0.791
O 0.385 0.875 0.662
O 0.126 0.318 0.299
O 0.672 0.509 0.358
O 0.711 0.512 0.082
O 0.622 0.086 0.484
O 0.738 0.930 0.263
O 0.894 0.302 0.870
O 0.018 0.539 0.802
O 0.371 0.055 0.140
O 0.378 0.525 0.264
O 0.535 0.054 0.806
O 0.702 0.219 0.223
O 0.788 0.830 0.680
O 0.244 0.016 0.461
O 0.033 0.564 0.145
O 0.796 0.797 0.978
O 0.701 0.080 0.983
O 0.194 0.294 0.932
O 0.973 0.043 0.320
O 0.462 0.342 0.027
O 0.188 0.751 0.570
O 0.018 0.986 0.722
O 0.954 0.575 0.488
O 0.514 0.754 0.225
Al has 4 or 5 O at 1.69–2.00 Å; P has 3 or 4 O at 1.51–1.76 Å; N–N contacts of 1.09–1.10 Å.
Volume 12.62 Å³/atom. Energy +0.4 meV/atom.
By those neighbours, the Al polyhedra share corners and edges with one another and form sheets; no two P share an anion. All the bonds between cations and anions together form isolated groups and a three-dimensional network.

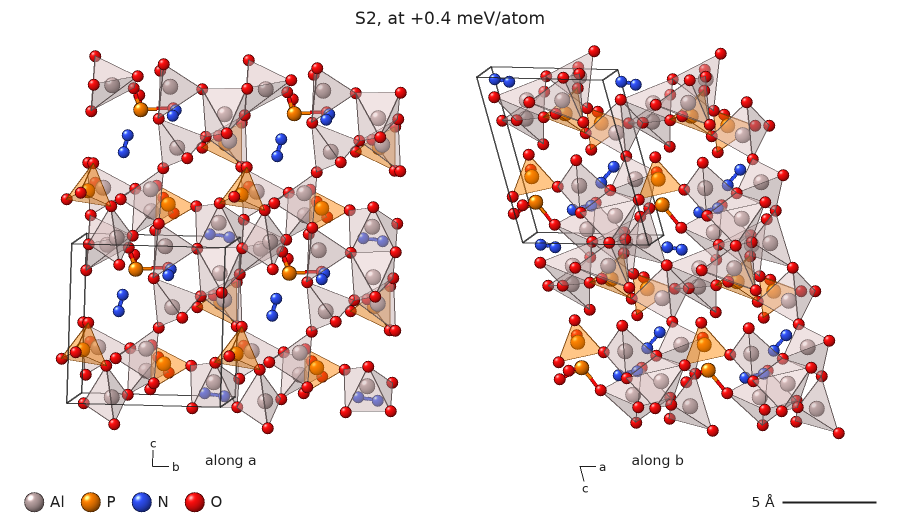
S2, at +0.4 meV/atom, seen along a (left) and along b (right), with its conventional cell outlined. Polyhedra are drawn round Al and P where four to nine neighbours enclose it.

S3, with 44 atoms in the cell that was calculated:
P1; a 7.376, b 8.850, c 9.590, α 80.7, β 71.1, γ 71.8
Al 0.180 0.108 0.295
Al 0.710 0.273 0.039
Al 0.902 0.495 0.353
Al 0.445 0.175 0.952
Al 0.012 0.659 0.588
Al 0.618 0.921 0.126
Al 0.808 0.941 0.824
Al 0.902 0.596 0.022
Al 0.258 0.445 0.177
Al 0.597 0.951 0.642
P 0.060 0.407 0.852
P 0.768 0.063 0.317
P 0.220 0.908 0.591
P 0.545 0.583 0.245
N 0.400 0.588 0.798
N 0.746 0.285 0.674
N 0.239 0.808 0.023
N 0.151 0.929 0.999
N 0.814 0.331 0.562
N 0.555 0.581 0.786
O 0.406 0.878 0.640
O 0.116 0.317 0.298
O 0.654 0.514 0.362
O 0.693 0.511 0.097
O 0.654 0.076 0.481
O 0.730 0.930 0.259
O 0.908 0.308 0.890
O 0.090 0.477 0.692
O 0.374 0.060 0.129
O 0.359 0.531 0.276
O 0.560 0.044 0.802
O 0.703 0.219 0.227
O 0.811 0.814 0.682
O 0.238 0.029 0.458
O 0.022 0.567 0.158
O 0.798 0.796 0.979
O 0.709 0.086 0.980
O 0.253 0.291 0.874
O 0.989 0.031 0.299
O 0.455 0.349 0.035
O 0.208 0.753 0.551
O 0.038 0.979 0.719
O 0.939 0.611 0.456
O 0.507 0.761 0.223
Al has 3 to 5 O at 1.67–1.97 Å; P has 3 or 4 O at 1.51–1.57 Å; N–N contacts of 1.09–1.10 Å.
Volume 12.76 Å³/atom. Energy +5.3 meV/atom.
By those neighbours, the Al polyhedra share corners and edges with one another and form sheets; no two P share an anion. All the bonds between cations and anions together form isolated groups and a three-dimensional network.

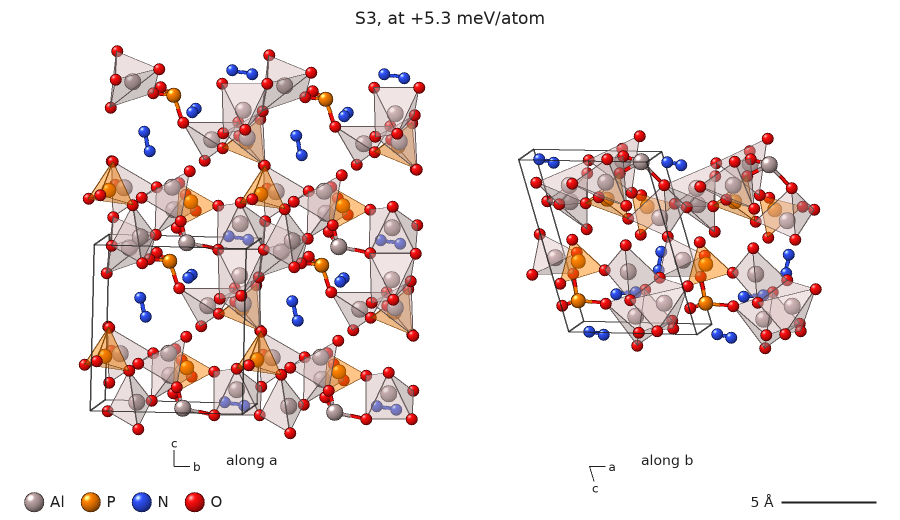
S3, at +5.3 meV/atom, seen along a (left) and along b (right), with its conventional cell outlined. Polyhedra are drawn round Al and P where four to nine neighbours enclose it.

S4, with 44 atoms in the cell that was calculated:
P1; a 7.418, b 8.863, c 9.334, α 81.5, β 73.3, γ 72.1
Al 0.190 0.119 0.300
Al 0.712 0.281 0.045
Al 0.929 0.509 0.350
Al 0.437 0.182 0.966
Al 0.000 0.669 0.630
Al 0.631 0.925 0.133
Al 0.806 0.963 0.834
Al 0.917 0.604 0.999
Al 0.270 0.453 0.167
Al 0.595 0.968 0.648
P 0.097 0.327 0.810
P 0.786 0.070 0.321
P 0.214 0.919 0.610
P 0.574 0.587 0.235
N 0.550 0.558 0.756
N 0.381 0.317 0.486
N 0.280 0.780 0.004
N 0.200 0.906 0.994
N 0.390 0.405 0.552
N 0.649 0.461 0.687
O 0.402 0.893 0.658
O 0.131 0.329 0.298
O 0.686 0.519 0.356
O 0.718 0.514 0.085
O 0.688 0.079 0.488
O 0.747 0.931 0.270
O 0.892 0.306 0.888
O 0.026 0.542 0.810
O 0.387 0.064 0.143
O 0.388 0.537 0.260
O 0.559 0.077 0.801
O 0.705 0.226 0.236
O 0.801 0.832 0.695
O 0.232 0.031 0.470
O 0.036 0.576 0.148
O 0.803 0.806 0.981
O 0.710 0.090 0.995
O 0.198 0.292 0.944
O 0.005 0.044 0.290
O 0.465 0.356 0.029
O 0.197 0.759 0.581
O 0.036 0.995 0.735
O 0.968 0.584 0.490
O 0.527 0.764 0.221
Al has 4 or 5 O at 1.69–2.02 Å; P has 3 or 4 O at 1.50–1.81 Å; N–N contacts of 1.10 Å.
Volume 12.69 Å³/atom. Energy +9.4 meV/atom.
By those neighbours, the Al polyhedra share corners and edges with one another and form sheets; no two P share an anion. All the bonds between cations and anions together form isolated groups and a three-dimensional network.

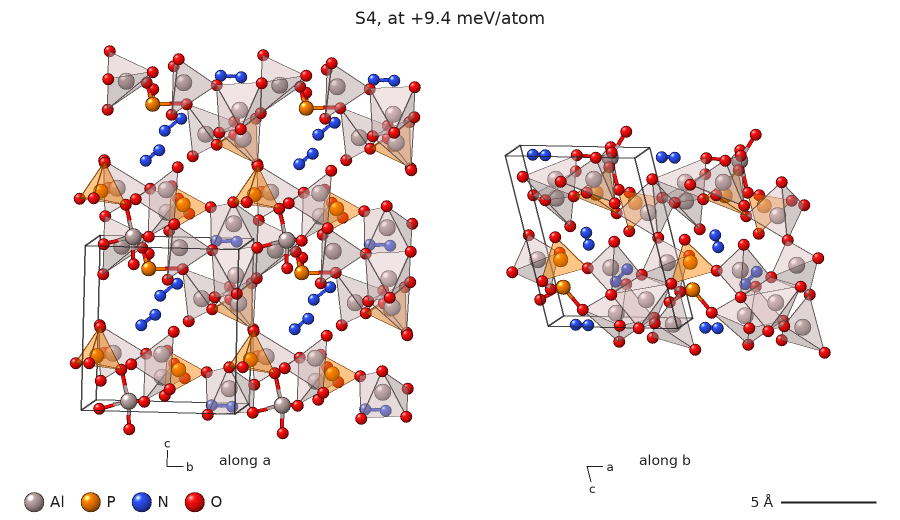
S4, at +9.4 meV/atom, seen along a (left) and along b (right), with its conventional cell outlined. Polyhedra are drawn round Al and P where four to nine neighbours enclose it.

S5, with 44 atoms in the cell that was calculated:
P1; a 7.447, b 8.904, c 9.313, α 81.2, β 73.2, γ 72.0
Al 0.190 0.120 0.306
Al 0.711 0.279 0.047
Al 0.932 0.504 0.351
Al 0.440 0.182 0.968
Al 0.996 0.669 0.631
Al 0.631 0.926 0.135
Al 0.802 0.960 0.835
Al 0.918 0.605 0.000
Al 0.274 0.453 0.168
Al 0.585 0.961 0.653
P 0.100 0.328 0.813
P 0.779 0.071 0.327
P 0.211 0.916 0.612
P 0.574 0.589 0.235
N 0.824 0.313 0.577
N 0.382 0.351 0.506
N 0.282 0.783 0.999
N 0.186 0.905 0.008
N 0.403 0.432 0.573
N 0.716 0.325 0.687
O 0.396 0.881 0.668
O 0.139 0.329 0.299
O 0.689 0.521 0.354
O 0.717 0.519 0.085
O 0.665 0.077 0.492
O 0.756 0.931 0.266
O 0.900 0.303 0.899
O 0.025 0.542 0.811
O 0.386 0.065 0.146
O 0.390 0.540 0.260
O 0.552 0.068 0.807
O 0.700 0.226 0.239
O 0.796 0.830 0.696
O 0.241 0.031 0.474
O 0.039 0.574 0.148
O 0.804 0.806 0.984
O 0.707 0.091 0.994
O 0.207 0.296 0.942
O 0.993 0.052 0.310
O 0.468 0.358 0.029
O 0.189 0.761 0.578
O 0.031 0.993 0.735
O 0.966 0.584 0.491
O 0.526 0.767 0.223
Al has 4 or 5 O at 1.69–1.98 Å; P has 3 or 4 O at 1.50–1.81 Å; N–N contacts of 1.10 Å.
Volume 12.75 Å³/atom. Energy +10.3 meV/atom.
By those neighbours, the Al polyhedra share corners and edges with one another and form sheets; no two P share an anion. All the bonds between cations and anions together form isolated groups and a three-dimensional network.

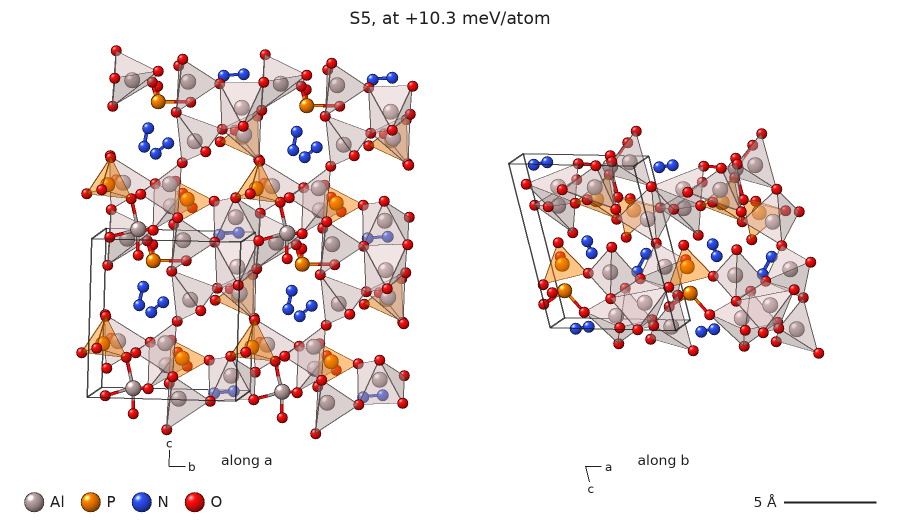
S5, at +10.3 meV/atom, seen along a (left) and along b (right), with its conventional cell outlined. Polyhedra are drawn round Al and P where four to nine neighbours enclose it.

S6, with 44 atoms in the cell that was calculated:
P1; a 7.394, b 8.854, c 9.322, α 82.0, β 73.7, γ 72.3
Al 0.188 0.117 0.293
Al 0.712 0.284 0.042
Al 0.928 0.507 0.349
Al 0.440 0.181 0.961
Al 0.005 0.667 0.629
Al 0.629 0.926 0.130
Al 0.812 0.963 0.832
Al 0.918 0.606 0.998
Al 0.269 0.449 0.166
Al 0.607 0.972 0.638
P 0.096 0.327 0.807
P 0.791 0.072 0.313
P 0.216 0.919 0.606
P 0.572 0.588 0.233
N 0.654 0.435 0.671
N 0.384 0.296 0.482
N 0.250 0.762 0.949
N 0.346 0.829 0.963
N 0.373 0.403 0.535
N 0.561 0.541 0.732
O 0.413 0.902 0.638
O 0.130 0.327 0.296
O 0.684 0.520 0.354
O 0.717 0.515 0.083
O 0.716 0.081 0.482
O 0.735 0.935 0.273
O 0.890 0.308 0.884
O 0.028 0.541 0.809
O 0.389 0.065 0.138
O 0.387 0.538 0.255
O 0.567 0.081 0.793
O 0.702 0.230 0.234
O 0.807 0.833 0.692
O 0.209 0.031 0.467
O 0.034 0.574 0.149
O 0.802 0.807 0.980
O 0.712 0.090 0.994
O 0.198 0.288 0.941
O 0.012 0.042 0.263
O 0.465 0.358 0.025
O 0.204 0.756 0.582
O 0.047 0.990 0.739
O 0.969 0.582 0.491
O 0.526 0.765 0.220
Al has 4 or 5 O at 1.69–2.02 Å; P has 3 or 4 O at 1.50–1.81 Å; N–N contacts of 1.10 Å.
Volume 12.66 Å³/atom. Energy +10.7 meV/atom.
By those neighbours, the Al polyhedra share corners and edges with one another and form sheets; no two P share an anion. All the bonds between cations and anions together form isolated groups and a three-dimensional network.

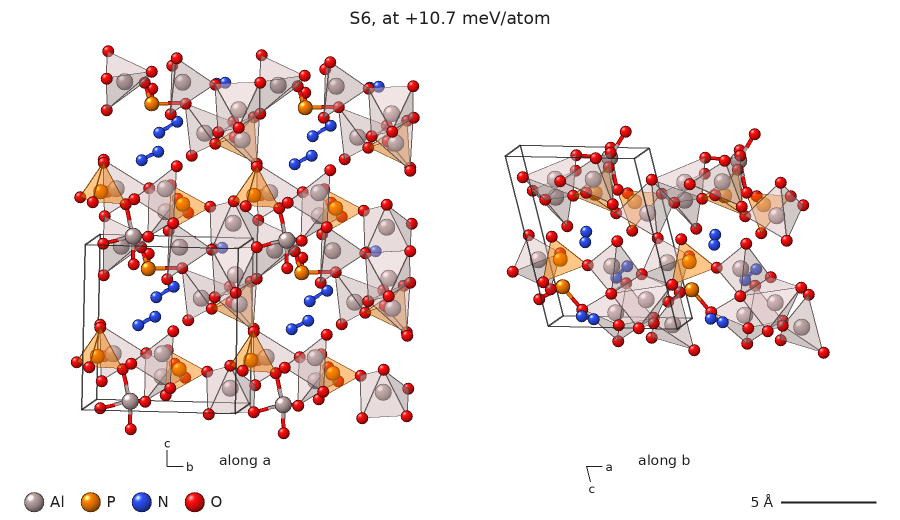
S6, at +10.7 meV/atom, seen along a (left) and along b (right), with its conventional cell outlined. Polyhedra are drawn round Al and P where four to nine neighbours enclose it.

S7, with 44 atoms in the cell that was calculated:
P1; a 7.410, b 8.787, c 9.651, α 80.4, β 71.8, γ 72.2
Al 0.185 0.116 0.290
Al 0.709 0.287 0.048
Al 0.911 0.509 0.352
Al 0.451 0.191 0.949
Al 0.004 0.672 0.598
Al 0.620 0.934 0.123
Al 0.811 0.956 0.825
Al 0.905 0.611 0.028
Al 0.262 0.456 0.177
Al 0.601 0.959 0.645
P 0.059 0.418 0.866
P 0.781 0.064 0.313
P 0.218 0.918 0.595
P 0.552 0.594 0.245
N 0.722 0.344 0.698
N 0.340 0.301 0.513
N 0.296 0.774 0.984
N 0.208 0.899 0.979
N 0.422 0.355 0.558
N 0.809 0.353 0.584
O 0.404 0.894 0.643
O 0.118 0.328 0.296
O 0.664 0.530 0.360
O 0.699 0.521 0.100
O 0.691 0.063 0.478
O 0.737 0.933 0.256
O 0.920 0.307 0.912
O 0.057 0.495 0.712
O 0.378 0.074 0.127
O 0.368 0.538 0.275
O 0.569 0.064 0.796
O 0.697 0.225 0.235
O 0.806 0.821 0.693
O 0.235 0.029 0.455
O 0.028 0.585 0.162
O 0.800 0.809 0.980
O 0.709 0.101 0.981
O 0.261 0.310 0.872
O 0.002 0.039 0.277
O 0.459 0.365 0.036
O 0.204 0.757 0.568
O 0.038 0.994 0.718
O 0.949 0.621 0.459
O 0.507 0.774 0.219
Al has 3 to 5 O at 1.67–1.95 Å; P has 3 or 4 O at 1.50–1.57 Å; N–N contacts of 1.09–1.10 Å.
Volume 12.88 Å³/atom. Energy +11.5 meV/atom.
By those neighbours, the Al polyhedra share corners and edges with one another and form sheets; no two P share an anion. All the bonds between cations and anions together form isolated groups and a three-dimensional network.

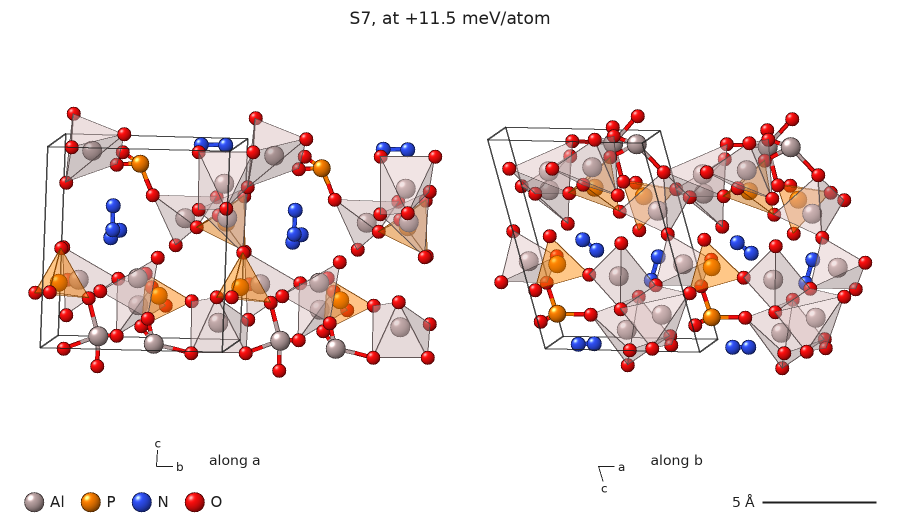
S7, at +11.5 meV/atom, seen along a (left) and along b (right), with its conventional cell outlined. Polyhedra are drawn round Al and P where four to nine neighbours enclose it.

S8, with 44 atoms in the cell that was calculated:
P1; a 7.400, b 8.773, c 9.652, α 80.9, β 72.0, γ 72.3
Al 0.182 0.117 0.295
Al 0.707 0.291 0.056
Al 0.909 0.512 0.362
Al 0.451 0.194 0.956
Al 0.006 0.674 0.607
Al 0.616 0.937 0.131
Al 0.813 0.959 0.834
Al 0.907 0.615 0.037
Al 0.260 0.456 0.188
Al 0.607 0.966 0.649
P 0.057 0.421 0.875
P 0.781 0.068 0.318
P 0.218 0.923 0.601
P 0.550 0.598 0.253
N 0.805 0.358 0.592
N 0.341 0.299 0.519
N 0.272 0.732 0.928
N 0.378 0.782 0.951
N 0.420 0.357 0.565
N 0.718 0.352 0.706
O 0.409 0.905 0.641
O 0.114 0.328 0.304
O 0.661 0.536 0.369
O 0.699 0.524 0.109
O 0.703 0.069 0.484
O 0.726 0.939 0.267
O 0.918 0.311 0.919
O 0.056 0.498 0.722
O 0.376 0.077 0.132
O 0.368 0.541 0.283
O 0.573 0.071 0.801
O 0.695 0.231 0.243
O 0.808 0.826 0.700
O 0.221 0.033 0.462
O 0.027 0.587 0.173
O 0.799 0.812 0.988
O 0.708 0.103 0.990
O 0.260 0.311 0.880
O 0.004 0.039 0.273
O 0.457 0.368 0.045
O 0.207 0.758 0.577
O 0.042 0.996 0.729
O 0.951 0.622 0.468
O 0.504 0.778 0.228
Al has 3 to 5 O at 1.67–1.96 Å; P has 3 or 4 O at 1.50–1.57 Å; N–N contacts of 1.09–1.10 Å.
Volume 12.87 Å³/atom. Energy +11.9 meV/atom.
By those neighbours, the Al polyhedra share corners and edges with one another and form sheets; no two P share an anion. All the bonds between cations and anions together form isolated groups and a three-dimensional network.

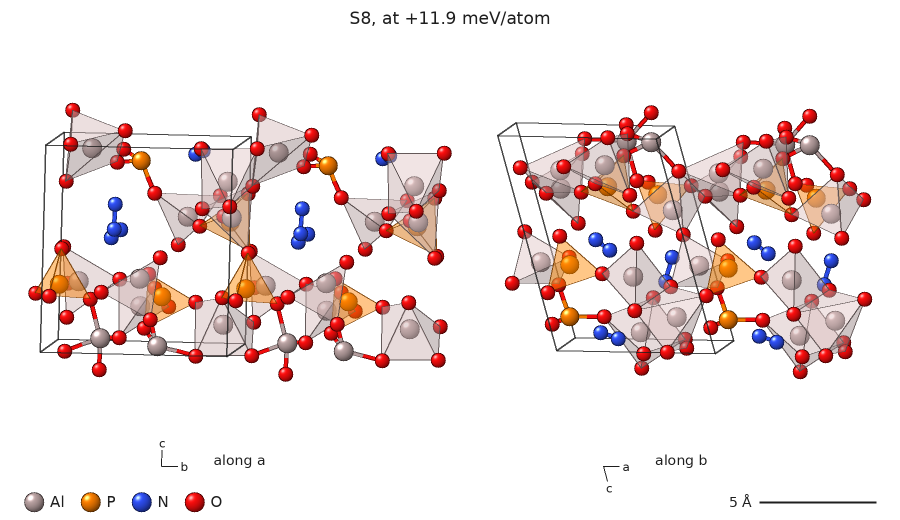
S8, at +11.9 meV/atom, seen along a (left) and along b (right), with its conventional cell outlined. Polyhedra are drawn round Al and P where four to nine neighbours enclose it.

S9, with 44 atoms in the cell that was calculated:
P1; a 7.394, b 8.779, c 9.653, α 80.6, β 72.1, γ 72.3
Al 0.191 0.115 0.291
Al 0.713 0.284 0.045
Al 0.917 0.512 0.347
Al 0.452 0.186 0.950
Al 0.010 0.670 0.597
Al 0.626 0.930 0.123
Al 0.816 0.956 0.824
Al 0.909 0.608 0.025
Al 0.267 0.453 0.175
Al 0.608 0.959 0.642
P 0.059 0.415 0.863
P 0.791 0.059 0.310
P 0.222 0.920 0.594
P 0.558 0.589 0.245
N 0.465 0.568 0.764
N 0.362 0.305 0.509
N 0.289 0.789 0.001
N 0.194 0.910 0.983
N 0.451 0.340 0.564
N 0.621 0.515 0.709
O 0.409 0.895 0.642
O 0.119 0.327 0.296
O 0.670 0.524 0.361
O 0.704 0.516 0.101
O 0.701 0.058 0.474
O 0.748 0.927 0.252
O 0.907 0.316 0.898
O 0.079 0.494 0.708
O 0.384 0.070 0.128
O 0.374 0.535 0.275
O 0.576 0.066 0.793
O 0.707 0.220 0.231
O 0.811 0.819 0.692
O 0.239 0.034 0.456
O 0.034 0.584 0.158
O 0.803 0.806 0.978
O 0.713 0.096 0.981
O 0.251 0.296 0.882
O 0.012 0.034 0.276
O 0.461 0.360 0.035
O 0.208 0.760 0.562
O 0.043 0.993 0.718
O 0.954 0.616 0.460
O 0.516 0.769 0.220
Al has 3 to 5 O at 1.66–1.95 Å; P has 3 or 4 O at 1.50–1.57 Å; N–N contacts of 1.10 Å.
Volume 12.87 Å³/atom. Energy +12.3 meV/atom.
By those neighbours, the Al polyhedra share corners and edges with one another and form sheets; no two P share an anion. All the bonds between cations and anions together form isolated groups and a three-dimensional network.

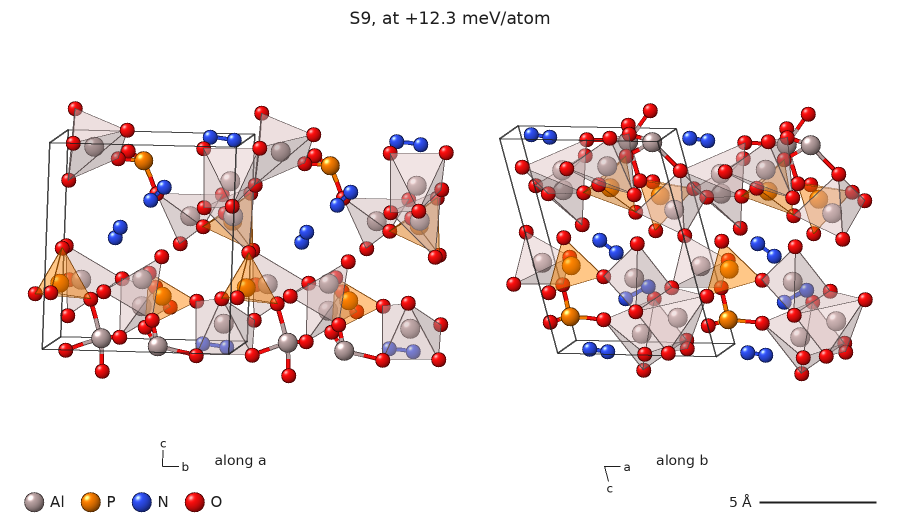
S9, at +12.3 meV/atom, seen along a (left) and along b (right), with its conventional cell outlined. Polyhedra are drawn round Al and P where four to nine neighbours enclose it.

S10, with 44 atoms in the cell that was calculated:
P1; a 7.398, b 8.774, c 9.656, α 80.5, β 72.0, γ 72.2
Al 0.190 0.113 0.289
Al 0.713 0.282 0.044
Al 0.916 0.510 0.347
Al 0.453 0.184 0.949
Al 0.011 0.667 0.596
Al 0.625 0.928 0.122
Al 0.817 0.954 0.823
Al 0.908 0.606 0.025
Al 0.266 0.452 0.175
Al 0.609 0.957 0.641
P 0.060 0.413 0.863
P 0.791 0.057 0.309
P 0.224 0.917 0.593
P 0.557 0.587 0.245
N 0.519 0.552 0.750
N 0.352 0.299 0.505
N 0.293 0.778 0.996
N 0.206 0.902 0.978
N 0.440 0.335 0.560
N 0.654 0.469 0.689
O 0.410 0.893 0.640
O 0.118 0.325 0.294
O 0.669 0.522 0.361
O 0.704 0.514 0.100
O 0.702 0.056 0.473
O 0.746 0.925 0.253
O 0.910 0.312 0.899
O 0.077 0.492 0.708
O 0.384 0.068 0.127
O 0.373 0.533 0.274
O 0.577 0.064 0.792
O 0.706 0.219 0.230
O 0.812 0.817 0.691
O 0.238 0.030 0.454
O 0.032 0.582 0.158
O 0.803 0.804 0.977
O 0.714 0.095 0.980
O 0.254 0.296 0.880
O 0.012 0.031 0.273
O 0.461 0.358 0.034
O 0.210 0.756 0.562
O 0.045 0.990 0.717
O 0.953 0.613 0.460
O 0.515 0.767 0.220
Al has 3 to 5 O at 1.66–1.95 Å; P has 3 or 4 O at 1.50–1.57 Å; N–N contacts of 1.10 Å.
Volume 12.86 Å³/atom. Energy +12.3 meV/atom.
By those neighbours, the Al polyhedra share corners and edges with one another and form sheets; no two P share an anion. All the bonds between cations and anions together form isolated groups and a three-dimensional network.

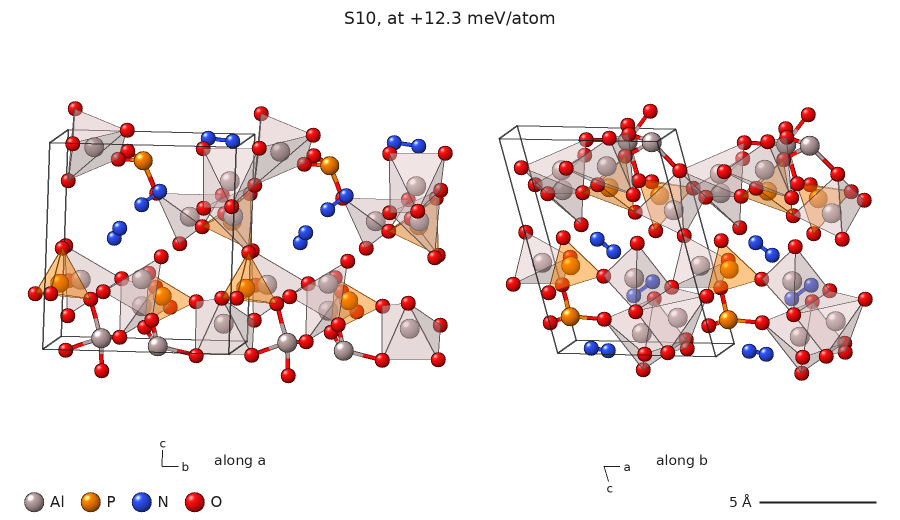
S10, at +12.3 meV/atom, seen along a (left) and along b (right), with its conventional cell outlined. Polyhedra are drawn round Al and P where four to nine neighbours enclose it.

S11, with 44 atoms in the cell that was calculated:
P1; a 7.380, b 8.795, c 9.667, α 80.4, β 72.1, γ 72.1
Al 0.193 0.115 0.292
Al 0.713 0.286 0.047
Al 0.917 0.511 0.351
Al 0.454 0.187 0.953
Al 0.009 0.672 0.600
Al 0.629 0.931 0.125
Al 0.819 0.957 0.825
Al 0.907 0.610 0.030
Al 0.267 0.455 0.177
Al 0.606 0.963 0.644
P 0.058 0.418 0.868
P 0.792 0.062 0.312
P 0.227 0.916 0.595
P 0.558 0.590 0.247
N 0.537 0.524 0.731
N 0.348 0.239 0.583
N 0.301 0.770 0.990
N 0.222 0.898 0.977
N 0.384 0.348 0.522
N 0.658 0.431 0.669
O 0.417 0.887 0.640
O 0.124 0.327 0.300
O 0.670 0.522 0.363
O 0.703 0.517 0.103
O 0.706 0.061 0.476
O 0.748 0.929 0.257
O 0.909 0.317 0.901
O 0.076 0.500 0.715
O 0.386 0.071 0.130
O 0.371 0.541 0.274
O 0.577 0.068 0.795
O 0.703 0.223 0.234
O 0.811 0.823 0.694
O 0.241 0.032 0.457
O 0.031 0.584 0.163
O 0.805 0.808 0.980
O 0.716 0.098 0.983
O 0.253 0.299 0.885
O 0.013 0.038 0.273
O 0.461 0.361 0.037
O 0.209 0.759 0.561
O 0.049 0.989 0.720
O 0.949 0.612 0.467
O 0.520 0.770 0.222
Al has 3 to 5 O at 1.66–1.95 Å; P has 3 or 4 O at 1.50–1.57 Å; N–N contacts of 1.09–1.10 Å.
Volume 12.88 Å³/atom. Energy +12.7 meV/atom.
By those neighbours, the Al polyhedra share corners and edges with one another and form sheets; no two P share an anion. All the bonds between cations and anions together form isolated groups and a three-dimensional network.

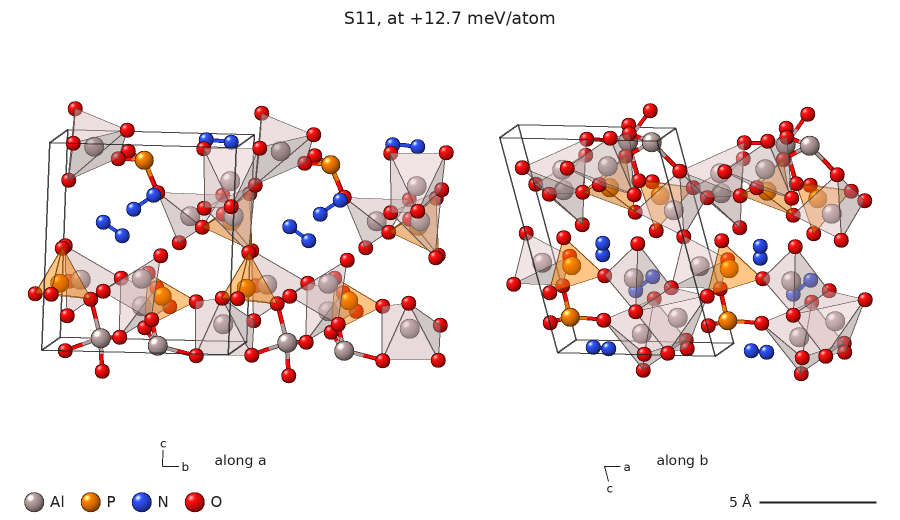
S11, at +12.7 meV/atom, seen along a (left) and along b (right), with its conventional cell outlined. Polyhedra are drawn round Al and P where four to nine neighbours enclose it.

S12, with 44 atoms in the cell that was calculated:
P1; a 7.324, b 9.199, c 9.220, α 81.4, β 72.5, γ 71.7
Al 0.232 0.137 0.319
Al 0.719 0.249 0.039
Al 0.901 0.500 0.352
Al 0.422 0.171 0.965
Al 0.977 0.659 0.627
Al 0.595 0.910 0.134
Al 0.784 0.943 0.834
Al 0.897 0.599 0.000
Al 0.253 0.441 0.169
Al 0.574 0.956 0.644
P 0.091 0.334 0.797
P 0.642 0.096 0.340
P 0.181 0.905 0.595
P 0.544 0.583 0.236
N 0.509 0.618 0.813
N 0.629 0.325 0.686
N 0.100 0.856 0.163
N 0.124 0.908 0.046
N 0.757 0.323 0.587
N 0.348 0.634 0.864
O 0.384 0.902 0.613
O 0.421 0.181 0.370
O 0.651 0.521 0.361
O 0.695 0.515 0.086
O 0.692 0.067 0.492
O 0.682 0.939 0.281
O 0.890 0.297 0.881
O 0.004 0.536 0.807
O 0.355 0.056 0.141
O 0.360 0.529 0.264
O 0.528 0.049 0.809
O 0.761 0.194 0.223
O 0.778 0.820 0.692
O 0.143 0.007 0.454
O 0.019 0.567 0.146
O 0.781 0.795 0.985
O 0.695 0.074 0.989
O 0.199 0.299 0.928
O 0.099 0.328 0.296
O 0.461 0.331 0.042
O 0.181 0.742 0.581
O 0.018 0.973 0.735
O 0.940 0.576 0.491
O 0.489 0.755 0.221
Al has 4 or 5 O at 1.69–2.03 Å; P has 3 or 4 O at 1.51–1.77 Å; N–N contacts of 1.10 Å.
Volume 12.76 Å³/atom. Energy +12.9 meV/atom.
By those neighbours, the Al polyhedra share corners and edges with one another and form sheets; no two P share an anion. All the bonds between cations and anions together form isolated groups and a three-dimensional network.

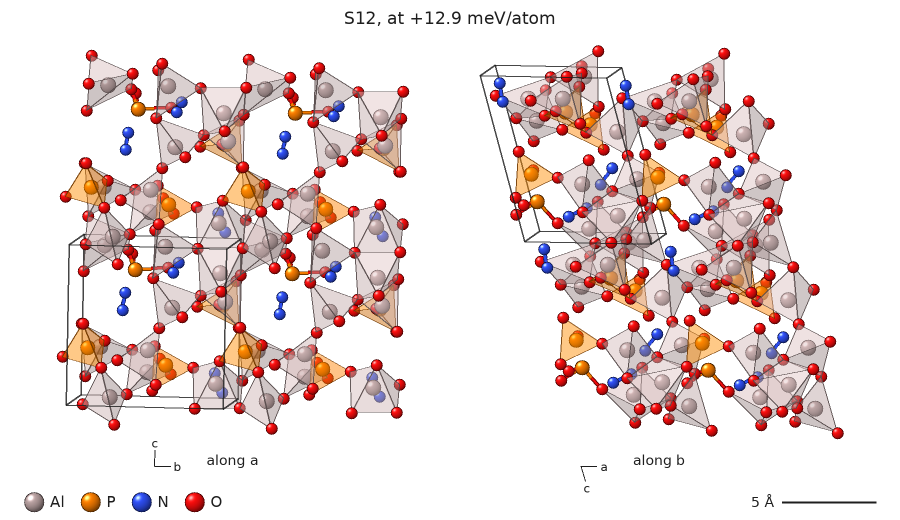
S12, at +12.9 meV/atom, seen along a (left) and along b (right), with its conventional cell outlined. Polyhedra are drawn round Al and P where four to nine neighbours enclose it.

S13, with 44 atoms in the cell that was calculated:
P1; a 7.397, b 8.749, c 9.658, α 81.0, β 72.1, γ 72.3
Al 0.186 0.115 0.298
Al 0.710 0.289 0.056
Al 0.913 0.514 0.358
Al 0.453 0.190 0.959
Al 0.012 0.671 0.608
Al 0.621 0.933 0.132
Al 0.817 0.959 0.835
Al 0.909 0.613 0.036
Al 0.263 0.453 0.188
Al 0.613 0.965 0.649
P 0.058 0.418 0.875
P 0.789 0.064 0.317
P 0.223 0.922 0.603
P 0.555 0.593 0.255
N 0.699 0.427 0.676
N 0.349 0.298 0.511
N 0.250 0.760 0.945
N 0.355 0.813 0.967
N 0.429 0.341 0.568
N 0.586 0.522 0.741
O 0.415 0.904 0.642
O 0.114 0.328 0.305
O 0.666 0.529 0.372
O 0.703 0.520 0.111
O 0.711 0.065 0.482
O 0.735 0.933 0.266
O 0.910 0.315 0.912
O 0.073 0.496 0.721
O 0.381 0.074 0.136
O 0.372 0.537 0.284
O 0.580 0.073 0.800
O 0.703 0.226 0.242
O 0.814 0.824 0.700
O 0.225 0.033 0.465
O 0.030 0.586 0.172
O 0.800 0.810 0.988
O 0.712 0.100 0.992
O 0.254 0.300 0.889
O 0.012 0.034 0.273
O 0.459 0.365 0.045
O 0.213 0.757 0.576
O 0.049 0.993 0.731
O 0.954 0.616 0.472
O 0.510 0.773 0.231
Al has 3 to 5 O at 1.66–1.96 Å; P has 3 or 4 O at 1.50–1.57 Å; N–N contacts of 1.10 Å.
Volume 12.85 Å³/atom. Energy +13.0 meV/atom.
By those neighbours, the Al polyhedra share corners and edges with one another and form sheets; no two P share an anion. All the bonds between cations and anions together form isolated groups and a three-dimensional network.

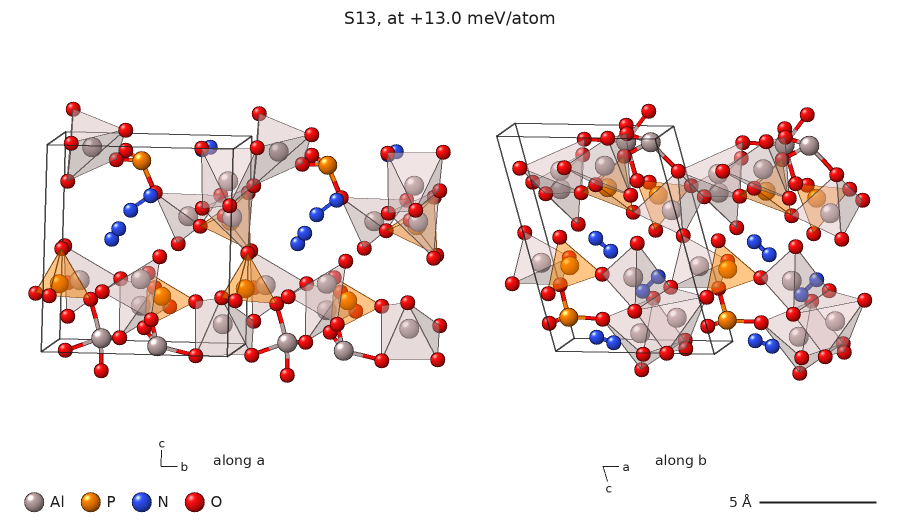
S13, at +13.0 meV/atom, seen along a (left) and along b (right), with its conventional cell outlined. Polyhedra are drawn round Al and P where four to nine neighbours enclose it.

S14, with 44 atoms in the cell that was calculated:
P1; a 7.319, b 9.218, c 9.243, α 81.2, β 71.5, γ 72.4
Al 0.774 0.682 0.864
Al 0.284 0.962 0.757
Al 0.104 0.649 0.502
Al 0.582 0.036 0.831
Al 0.029 0.374 0.343
Al 0.411 0.865 0.094
Al 0.224 0.167 0.060
Al 0.109 0.001 0.403
Al 0.751 0.832 0.560
Al 0.434 0.356 0.047
P 0.914 0.204 0.665
P 0.359 0.661 0.909
P 0.826 0.407 0.097
P 0.463 0.763 0.418
N 0.639 0.157 0.388
N 0.358 0.315 0.692
N 0.833 0.936 0.165
N 0.906 0.967 0.046
N 0.237 0.418 0.686
N 0.479 0.206 0.397
O 0.623 0.389 0.101
O 0.583 0.630 0.827
O 0.354 0.639 0.482
O 0.313 0.915 0.482
O 0.311 0.508 0.939
O 0.313 0.724 0.064
O 0.115 0.117 0.703
O 0.002 0.194 0.465
O 0.649 0.859 0.946
O 0.647 0.735 0.471
O 0.481 0.191 0.955
O 0.245 0.776 0.808
O 0.230 0.307 0.183
O 0.865 0.547 0.994
O 0.986 0.855 0.435
O 0.225 0.015 0.206
O 0.311 0.014 0.927
O 0.803 0.074 0.700
O 0.904 0.704 0.673
O 0.543 0.957 0.672
O 0.827 0.422 0.259
O 0.989 0.265 0.031
O 0.066 0.510 0.426
O 0.517 0.774 0.245
Al has 4 or 5 O at 1.69–2.06 Å; P has 3 or 4 O at 1.51–1.76 Å; N–N contacts of 1.10 Å.
Volume 12.78 Å³/atom. Energy +13.1 meV/atom.
By those neighbours, the Al polyhedra share corners and edges with one another and form sheets; no two P share an anion. All the bonds between cations and anions together form isolated groups and a three-dimensional network.

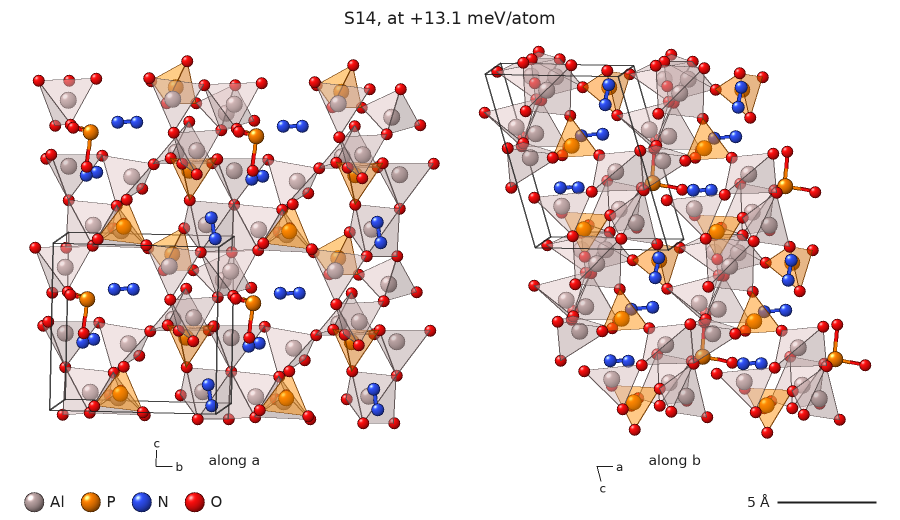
S14, at +13.1 meV/atom, seen along a (left) and along b (right), with its conventional cell outlined. Polyhedra are drawn round Al and P where four to nine neighbours enclose it.

S15, with 44 atoms in the cell that was calculated:
P1; a 7.368, b 8.792, c 9.667, α 80.8, β 72.3, γ 72.1
Al 0.183 0.118 0.300
Al 0.703 0.292 0.056
Al 0.905 0.514 0.361
Al 0.445 0.191 0.961
Al 0.001 0.675 0.609
Al 0.618 0.936 0.133
Al 0.811 0.961 0.834
Al 0.900 0.615 0.039
Al 0.256 0.456 0.188
Al 0.601 0.970 0.650
P 0.049 0.422 0.878
P 0.783 0.068 0.319
P 0.219 0.920 0.603
P 0.547 0.597 0.256
N 0.552 0.505 0.729
N 0.344 0.241 0.591
N 0.251 0.753 0.947
N 0.353 0.810 0.967
N 0.364 0.351 0.526
N 0.671 0.412 0.665
O 0.413 0.893 0.643
O 0.113 0.330 0.310
O 0.658 0.527 0.372
O 0.694 0.523 0.111
O 0.704 0.068 0.483
O 0.732 0.937 0.267
O 0.897 0.323 0.909
O 0.068 0.504 0.725
O 0.376 0.076 0.137
O 0.360 0.548 0.280
O 0.571 0.075 0.802
O 0.694 0.229 0.242
O 0.804 0.829 0.701
O 0.225 0.037 0.467
O 0.020 0.587 0.175
O 0.795 0.813 0.989
O 0.707 0.103 0.992
O 0.242 0.301 0.894
O 0.006 0.041 0.275
O 0.450 0.367 0.046
O 0.203 0.762 0.570
O 0.045 0.991 0.731
O 0.939 0.615 0.478
O 0.510 0.775 0.232
Al has 3 to 5 O at 1.66–1.96 Å; P has 3 or 4 O at 1.50–1.57 Å; N–N contacts of 1.09–1.10 Å.
Volume 12.87 Å³/atom. Energy +13.2 meV/atom.
By those neighbours, the Al polyhedra share corners and edges with one another and form sheets; no two P share an anion. All the bonds between cations and anions together form isolated groups and a three-dimensional network.

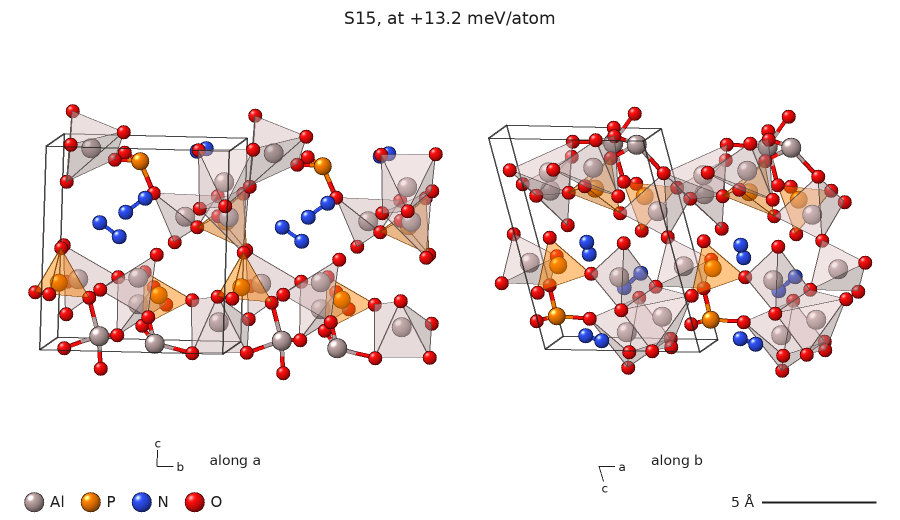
S15, at +13.2 meV/atom, seen along a (left) and along b (right), with its conventional cell outlined. Polyhedra are drawn round Al and P where four to nine neighbours enclose it.

S16, with 44 atoms in the cell that was calculated:
P1; a 7.784, b 7.784, c 9.641, α 78.8, β 68.5, γ 80.5
Al 0.712 0.170 0.201
Al 0.266 0.348 0.108
Al 0.250 0.511 0.642
Al 0.747 0.686 0.622
Al 0.337 0.804 0.340
Al 0.573 0.654 0.994
Al 0.040 0.331 0.491
Al 0.435 0.217 0.545
Al 0.632 0.388 0.733
Al 0.390 0.477 0.282
P 0.552 0.068 0.979
P 0.477 0.825 0.579
P 0.953 0.999 0.413
P 0.956 0.460 0.970
N 0.882 0.669 0.274
N 0.230 0.799 0.996
N 0.111 0.896 0.037
N 0.013 0.022 0.793
N 0.970 0.900 0.780
N 0.758 0.601 0.306
O 0.181 0.377 0.301
O 0.204 0.298 0.580
O 0.468 0.441 0.081
O 0.458 0.004 0.637
O 0.834 0.037 0.314
O 0.623 0.049 0.112
O 0.574 0.893 0.926
O 0.801 0.608 0.007
O 0.904 0.835 0.530
O 0.046 0.473 0.800
O 0.875 0.285 0.048
O 0.108 0.473 0.032
O 0.467 0.372 0.649
O 0.836 0.467 0.580
O 0.274 0.598 0.449
O 0.538 0.288 0.343
O 0.451 0.697 0.188
O 0.620 0.590 0.806
O 0.348 0.149 0.033
O 0.663 0.197 0.847
O 0.313 0.716 0.672
O 0.922 0.153 0.498
O 0.466 0.890 0.418
O 0.158 0.965 0.320
Al has 3 to 5 O at 1.70–2.00 Å; P has 3 or 4 O at 1.51–1.56 Å; N–N contacts of 1.10 Å.
Volume 12.06 Å³/atom. Energy +15.5 meV/atom.
By those neighbours, the Al polyhedra share corners and edges with one another and form sheets; no two P share an anion. All the bonds between cations and anions together form isolated groups and a three-dimensional network.

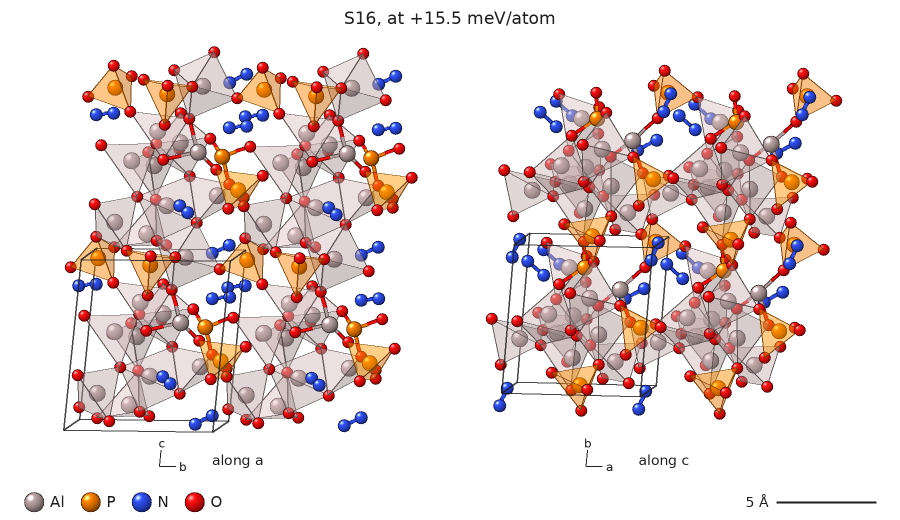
S16, at +15.5 meV/atom, seen along a (left) and along c (right), with its conventional cell outlined. Polyhedra are drawn round Al and P where four to nine neighbours enclose it.

S17, with 44 atoms in the cell that was calculated:
P1; a 7.257, b 8.300, c 10.006, α 77.2, β 74.0, γ 74.0
Al 0.132 0.064 0.331
Al 0.741 0.327 0.052
Al 0.000 0.466 0.324
Al 0.585 0.223 0.815
Al 0.853 0.552 0.669
Al 0.534 0.949 0.094
Al 0.830 0.845 0.824
Al 0.860 0.281 0.568
Al 0.314 0.324 0.105
Al 0.624 0.967 0.602
P 0.126 0.351 0.869
P 0.773 0.023 0.276
P 0.183 0.995 0.628
P 0.727 0.599 0.101
N 0.425 0.639 0.868
N 0.501 0.463 0.476
N 0.244 0.923 0.000
N 0.113 0.880 0.001
N 0.359 0.548 0.464
N 0.375 0.627 0.777
O 0.379 0.961 0.668
O 0.967 0.249 0.385
O 0.827 0.571 0.223
O 0.849 0.686 0.966
O 0.649 0.986 0.423
O 0.724 0.939 0.175
O 0.148 0.414 0.995
O 0.048 0.492 0.757
O 0.322 0.099 0.177
O 0.965 0.248 0.934
O 0.702 0.128 0.644
O 0.729 0.214 0.222
O 0.757 0.773 0.690
O 0.213 0.949 0.481
O 0.240 0.440 0.236
O 0.913 0.505 0.498
O 0.640 0.004 0.909
O 0.331 0.252 0.806
O 0.990 0.958 0.281
O 0.550 0.298 0.990
O 0.058 0.886 0.738
O 0.080 0.180 0.629
O 0.721 0.385 0.723
O 0.528 0.732 0.134
Al has 3 to 5 O at 1.68–1.94 Å; P has 3 or 4 O at 1.51–1.56 Å; N–N contacts of 1.09–1.10 Å.
Volume 12.50 Å³/atom. Energy +15.7 meV/atom.
By those neighbours, the Al polyhedra share corners and edges with one another and form sheets; no two P share an anion. All the bonds between cations and anions together form isolated groups and a three-dimensional network.

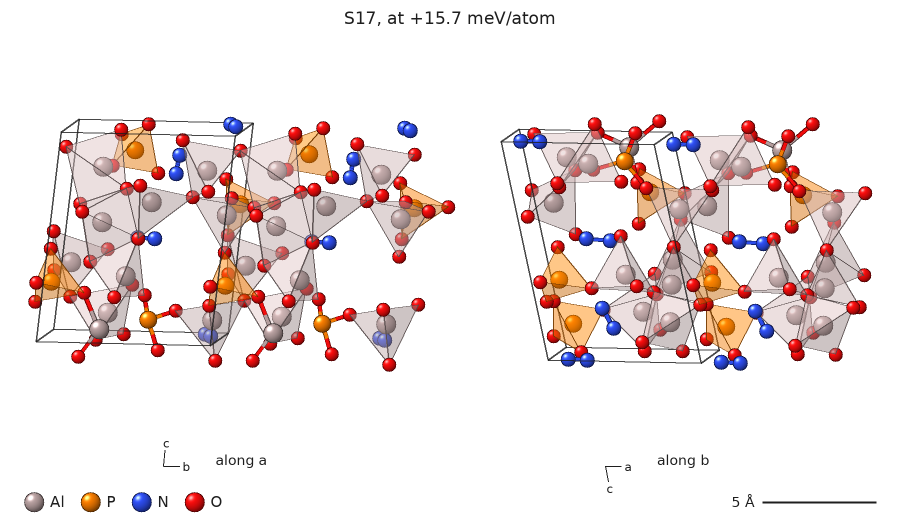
S17, at +15.7 meV/atom, seen along a (left) and along b (right), with its conventional cell outlined. Polyhedra are drawn round Al and P where four to nine neighbours enclose it.

S18, with 44 atoms in the cell that was calculated:
P1; a 7.788, b 7.805, c 9.629, α 68.4, β 78.5, γ 80.3
Al 0.830 0.286 0.795
Al 0.649 0.730 0.890
Al 0.490 0.746 0.355
Al 0.312 0.250 0.377
Al 0.194 0.664 0.657
Al 0.344 0.425 0.004
Al 0.668 0.957 0.507
Al 0.784 0.564 0.452
Al 0.610 0.365 0.266
Al 0.522 0.607 0.716
P 0.930 0.444 0.019
P 0.175 0.521 0.419
P 0.998 0.048 0.584
P 0.539 0.043 0.026
N 0.329 0.113 0.725
N 0.095 0.875 0.962
N 0.199 0.764 0.002
N 0.025 0.951 0.281
N 0.054 0.040 0.163
N 0.394 0.239 0.693
O 0.622 0.815 0.697
O 0.702 0.795 0.416
O 0.556 0.530 0.917
O 0.998 0.540 0.360
O 0.968 0.167 0.682
O 0.949 0.378 0.884
O 0.104 0.423 0.072
O 0.391 0.197 0.991
O 0.158 0.096 0.461
O 0.525 0.952 0.197
O 0.714 0.124 0.948
O 0.526 0.892 0.964
O 0.629 0.530 0.348
O 0.530 0.160 0.419
O 0.401 0.724 0.548
O 0.711 0.460 0.654
O 0.301 0.548 0.810
O 0.408 0.378 0.193
O 0.846 0.647 0.968
O 0.801 0.331 0.152
O 0.288 0.681 0.324
O 0.837 0.082 0.507
O 0.109 0.535 0.579
O 0.034 0.844 0.676
Al has 3 to 5 O at 1.71–1.99 Å; P has 3 or 4 O at 1.51–1.56 Å; N–N contacts of 1.10 Å.
Volume 12.05 Å³/atom. Energy +17.1 meV/atom.
By those neighbours, the Al polyhedra share corners and edges with one another and form sheets; no two P share an anion. All the bonds between cations and anions together form isolated groups and a three-dimensional network.

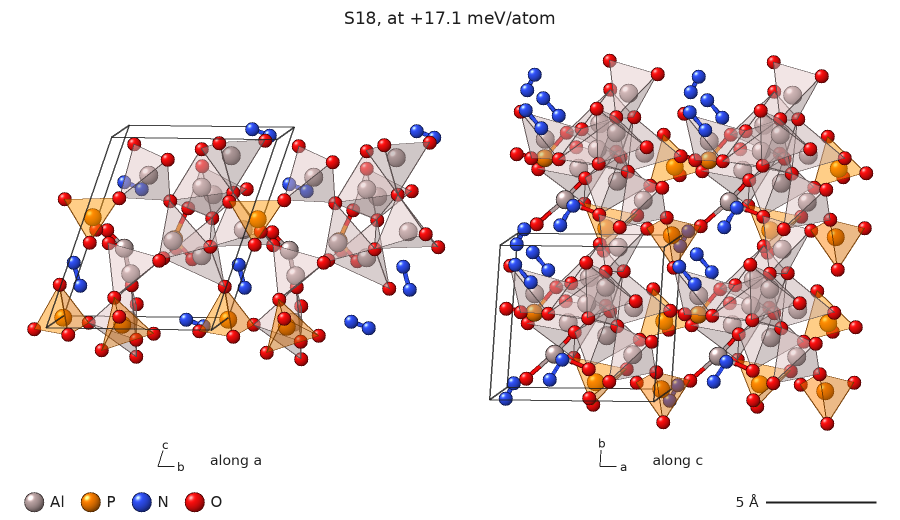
S18, at +17.1 meV/atom, seen along a (left) and along c (right), with its conventional cell outlined. Polyhedra are drawn round Al and P where four to nine neighbours enclose it.

S19, with 44 atoms in the cell that was calculated:
P1; a 7.231, b 8.577, c 10.013, α 76.4, β 72.9, γ 71.5
Al 0.133 0.077 0.345
Al 0.745 0.309 0.058
Al 0.986 0.475 0.344
Al 0.579 0.229 0.824
Al 0.819 0.566 0.689
Al 0.541 0.990 0.104
Al 0.830 0.855 0.836
Al 0.876 0.277 0.589
Al 0.302 0.341 0.117
Al 0.609 0.987 0.619
P 0.114 0.364 0.882
P 0.785 0.032 0.290
P 0.152 0.036 0.642
P 0.716 0.650 0.120
N 0.479 0.658 0.626
N 0.367 0.340 0.482
N 0.231 0.830 0.999
N 0.313 0.717 0.952
N 0.491 0.398 0.453
N 0.341 0.649 0.607
O 0.352 0.014 0.681
O 0.967 0.262 0.402
O 0.803 0.584 0.249
O 0.670 0.517 0.068
O 0.655 0.994 0.436
O 0.742 0.958 0.182
O 0.129 0.421 0.011
O 0.012 0.508 0.783
O 0.314 0.122 0.191
O 0.980 0.243 0.941
O 0.701 0.140 0.654
O 0.740 0.220 0.235
O 0.742 0.788 0.710
O 0.216 0.972 0.496
O 0.223 0.460 0.244
O 0.860 0.724 0.995
O 0.628 0.015 0.916
O 0.327 0.285 0.806
O 0.004 0.964 0.297
O 0.546 0.282 0.007
O 0.052 0.908 0.753
O 0.913 0.502 0.522
O 0.724 0.380 0.744
O 0.519 0.785 0.156
Al has 4 or 5 O at 1.68–1.97 Å; P has 3 or 4 O at 1.51–1.57 Å; N–N contacts of 1.10 Å.
Volume 12.64 Å³/atom. Energy +17.8 meV/atom.
By those neighbours, the Al polyhedra share corners and edges with one another and form sheets; no two P share an anion. All the bonds between cations and anions together form isolated groups and a three-dimensional network.

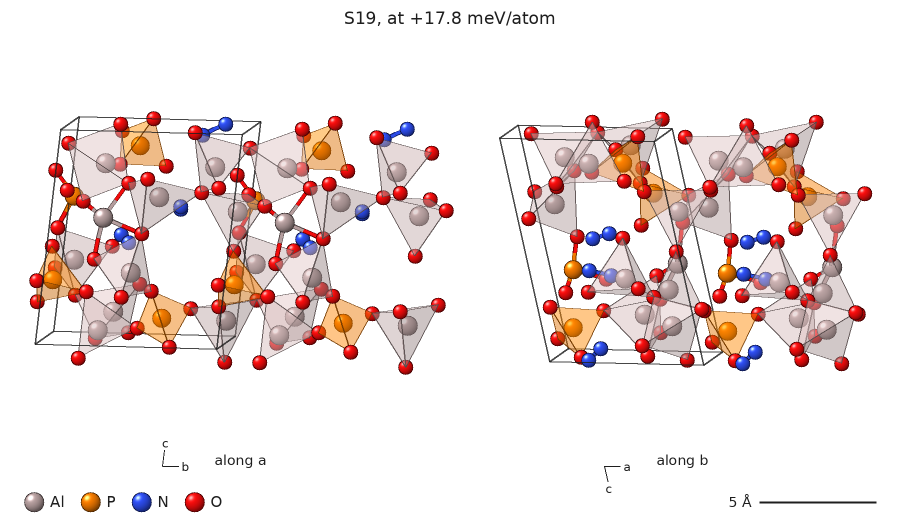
S19, at +17.8 meV/atom, seen along a (left) and along b (right), with its conventional cell outlined. Polyhedra are drawn round Al and P where four to nine neighbours enclose it.

S20, with 44 atoms in the cell that was calculated:
P1; a 7.271, b 8.267, c 10.124, α 77.0, β 74.9, γ 75.1
Al 0.146 0.116 0.305
Al 0.754 0.326 0.031
Al 0.986 0.455 0.321
Al 0.589 0.220 0.806
Al 0.856 0.552 0.659
Al 0.569 0.937 0.081
Al 0.844 0.855 0.802
Al 0.863 0.275 0.567
Al 0.330 0.297 0.080
Al 0.636 0.962 0.586
P 0.136 0.346 0.854
P 0.790 0.038 0.258
P 0.195 0.001 0.604
P 0.766 0.597 0.069
N 0.322 0.728 0.920
N 0.432 0.359 0.473
N 0.260 0.721 0.306
N 0.161 0.654 0.286
N 0.460 0.476 0.491
N 0.215 0.835 0.962
O 0.391 0.960 0.643
O 0.921 0.251 0.393
O 0.858 0.567 0.196
O 0.565 0.721 0.101
O 0.692 0.984 0.408
O 0.749 0.932 0.168
O 0.164 0.413 0.976
O 0.057 0.486 0.743
O 0.352 0.075 0.144
O 0.976 0.241 0.922
O 0.709 0.116 0.646
O 0.706 0.224 0.204
O 0.759 0.769 0.681
O 0.225 0.983 0.452
O 0.213 0.335 0.245
O 0.921 0.503 0.491
O 0.663 0.004 0.900
O 0.337 0.244 0.796
O 0.008 0.012 0.242
O 0.556 0.309 0.970
O 0.074 0.878 0.702
O 0.086 0.180 0.623
O 0.721 0.385 0.712
O 0.886 0.695 0.942
Al has 3 to 5 O at 1.72–1.98 Å; P has 3 or 4 O at 1.51–1.55 Å; N–N contacts of 1.09–1.10 Å.
Volume 12.72 Å³/atom. Energy +19.2 meV/atom.
By those neighbours, the Al polyhedra share corners and edges with one another and form sheets; no two P share an anion. All the bonds between cations and anions together form isolated groups and a three-dimensional network.

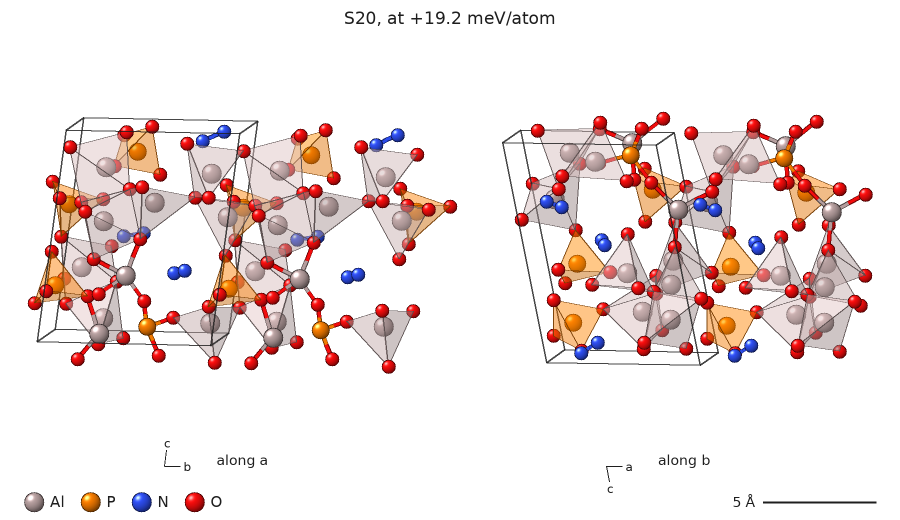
S20, at +19.2 meV/atom, seen along a (left) and along b (right), with its conventional cell outlined. Polyhedra are drawn round Al and P where four to nine neighbours enclose it.

S21, with 44 atoms in the cell that was calculated:
P1; a 7.274, b 8.486, c 9.932, α 75.2, β 73.5, γ 73.3
Al 0.117 0.064 0.340
Al 0.750 0.267 0.069
Al 0.004 0.464 0.328
Al 0.579 0.212 0.817
Al 0.840 0.548 0.673
Al 0.526 0.961 0.100
Al 0.818 0.839 0.825
Al 0.855 0.279 0.572
Al 0.311 0.316 0.109
Al 0.616 0.973 0.597
P 0.119 0.342 0.875
P 0.768 0.044 0.266
P 0.174 0.990 0.639
P 0.715 0.619 0.122
N 0.367 0.619 0.793
N 0.491 0.467 0.479
N 0.219 0.904 0.014
N 0.123 0.817 0.041
N 0.347 0.551 0.469
N 0.436 0.626 0.876
O 0.375 0.955 0.674
O 0.956 0.253 0.385
O 0.831 0.592 0.233
O 0.670 0.456 0.122
O 0.624 0.032 0.415
O 0.519 0.748 0.153
O 0.140 0.403 0.001
O 0.030 0.485 0.767
O 0.308 0.096 0.186
O 0.973 0.227 0.942
O 0.698 0.125 0.646
O 0.720 0.939 0.181
O 0.755 0.773 0.685
O 0.200 0.947 0.493
O 0.244 0.430 0.239
O 0.915 0.497 0.503
O 0.629 0.993 0.911
O 0.326 0.253 0.807
O 0.975 0.959 0.297
O 0.551 0.262 0.001
O 0.049 0.882 0.754
O 0.073 0.174 0.636
O 0.710 0.378 0.727
O 0.832 0.679 0.972
Al has 3 to 5 O at 1.68–1.93 Å; P has 3 or 4 O at 1.51–1.55 Å; N–N contacts of 1.10 Å.
Volume 12.56 Å³/atom. Energy +19.7 meV/atom.

The lowest state's formation energy from the elements is -2.592 eV per atom. It lies at +136.5 meV/atom against the lowest mixture of the competing phases that were tried. At 0 K in this potential, Al5N3P2O12 is unstable against decomposition into Al2O3, P3N5, AlPO4 and N2. In this potential, at 100, 200, 300 and 450 K Al5N3P2O12 is unstable, and would split into Al2O3, AlPO4, P3N5 and N2 gas; at 600, 750 and 900 K it is unstable, and would split into Al2O3, AlPO4, P and N2 gas.
